# The electronic properties of each polymorph of LiInAgAuI6

The nominal charges in LiInAgAuI6 are Li +1, In +3, Ag +1, Au +1 and I -1. A search with a learned interatomic potential found its low states, of which a few were chosen to stand for the rest. The states were relaxed in DFT (VASP 6.6.1, r²SCAN+rVV10, PAW, a cutoff of 600 eV, no spin-orbit coupling and no U), keeping their symmetry. They were picked by the potential's energies, as the lowest states of the close polymorphs and of some unlike ones, with samples of the orderings, so some low states are left out. The relaxations used a coarser k-mesh than the final energies and bands. A structure is given by its space group, its conventional cell in Å and degrees, and one atom of each site, with its Wyckoff position and fractional coordinates. Wave vectors and meshes refer to the primitive cell that was calculated, which isn't always the one printed. An atom's neighbours are those within 1.2 times the distance of its nearest, with each distance scaled by the two atoms' covalent radii, and any within the sum of those radii.

The states, with their space group (at a looser tolerance than in the listed structures), their energy in meV per atom above the lowest in DFT and in the learned potential, their volume in Å³/atom, and their r²SCAN+rVV10 gap in eV:
F1-1 (one ordering of polymorph F1), P1: 0.0, 0.0, 37.02, 2.09 (3.52 in the hybrid)
S9 (one ordering of polymorph F1), P1: +1.4, +0.8, 37.46, 2.10 (3.55 in the hybrid)
S97 (an ordered state), P1: +2.0, +3.4, 37.22, 2.07 (3.51 in the hybrid)
S79 (an ordered state), P1: +2.7, +2.6, 37.31, 2.09 (3.53 in the hybrid)
S96 (an ordered state), P1: +3.0, +3.3, 37.37, 2.11 (3.54 in the hybrid)
S122 (an ordered state of polymorph S102), P1: +3.1, +6.0, 37.23, 2.20 (3.62 in the hybrid)
S28 (an ordered state, assigned to no polymorph), P1: +3.1, +1.5, 37.34, 2.16 (3.59 in the hybrid)
F3-1 (one ordering of polymorph F3), P1: +3.2, +2.1, 37.17, 2.10 (3.54 in the hybrid)
S102 (an ordered state), P1: +3.8, +4.3, 37.44, 2.19 (3.63 in the hybrid)
F2-1 (one ordering of polymorph F2), Cm: +4.4, +1.9, 37.19, 2.34 (3.78 in the hybrid)
F1-30 (an ordering of polymorph F1), C2: +4.7, +3.0, 37.06, 2.19 (3.63 in the hybrid)
F3-32 (an ordering of polymorph F3), P1: +5.0, +3.3, 36.99, 2.11 (3.55 in the hybrid)
F2-6 (an ordering of polymorph F2), P1: +5.2, +2.6, 37.25, 2.36 (3.81 in the hybrid)
S101 (an ordered state), P-1: +6.5, +4.2, 37.30, 2.20 (3.66 in the hybrid)
F1-37 (an ordering of polymorph F1), P1: +6.7, +3.4, 37.34, 2.22 (3.67 in the hybrid)
F3-54 (an ordering of polymorph F3), P1: +6.9, +4.1, 37.49, 2.17 (3.62 in the hybrid)
S134 (an ordered state), P1: +7.0, +6.6, 37.27, 2.18 (3.64 in the hybrid)
S111 (an ordered state of polymorph S101), P1: +8.0, +5.3, 37.17, 2.24 (3.69 in the hybrid)
S358 (an ordered state of polymorph S109), P1: +12.8, +9.8, 37.78, 2.34 (3.83 in the hybrid)
F1-237 (an ordering of polymorph F1), P1: +13.4, +12.4, 37.10, 2.02 (3.44 in the hybrid)
F2-91 (an ordering of polymorph F2), P1: +13.7, +11.0, 37.22, 2.13 (3.56 in the hybrid)
F3-196 (an ordering of polymorph F3), P1: +16.8, +13.4, 37.34, 1.84 (3.24 in the hybrid)
F2-278 (an ordering of polymorph F2), P1: +16.9, +13.7, 37.21, 2.11 (3.55 in the hybrid)
S1541 (an ordered state), C2: +19.1, +20.5, 37.45, 2.29 (3.75 in the hybrid)
S1174 (an ordered state), P1: +21.1, +16.6, 37.60, 2.16 (3.59 in the hybrid)
F1-SQS (a special quasirandom structure of polymorph F1), P1: +31.3, +30.2, 37.13, 1.72 (3.12 in the hybrid)
The hybrid's share of exact exchange is 1/ε∞. For F2-1, F2-6, S101, S134, S1174, S1541, F2-278, F3-1, F3-196, F3-32, F3-54, S79, S97, S96, S111, S102, S122, F2-91, F1-237 and F1-SQS it was taken from another low structure's ε∞. Any other ordering takes its framework's.

The polymorphs in DFT, with the static energy of the lowest state calculated for each, in meV per atom above the lowest of all and then against the competing mixture:
F1: 0.0, +8.9
S97: +2.0, +11.0
S79: +2.7, +11.7
S96: +3.0, +12.0
S102: +3.1, +12.0
F3: +3.2, +12.2
F2: +4.4, +13.3
S101: +6.5, +15.5
S134: +7.0, +15.9
S109: +12.8, +21.7
S1541: +19.1, +28.1
S1174: +21.1, +30.0
In static DFT LiInAgAuI6 lies 8.9 meV/atom above LiAuI4, Au, InAgI4 and LiI, which are DFT's lowest mixture of the solids that the potential put in a mixture at any temperature. With the potential's free energies shifted by DFT, the lowest polymorph with DFT and its free energy above the products in meV per atom are F1 at +8.2 at 100 K, F1 at +4.3 at 300 K, F1 at +1.0 at 450 K, F1 at -0.7 at 600 K and F2 at +45.4 at 900 K. On that basis, at 100 K LiInAgAuI6 is unstable, and would split into Au, InAgI4, LiAuI4 and LiI; at 300 and 450 K it is within 5 meV/atom of Au, InAgI4, LiAuI4 and LiI, which is taken as too close to call; at 600 K it is within 5 meV/atom of Au, InAgI4, LiI and I2 gas, which is taken as too close to call; at 900 K it is unstable, and would split into AgI, Au, LiI, I2 gas and InI3 gas.

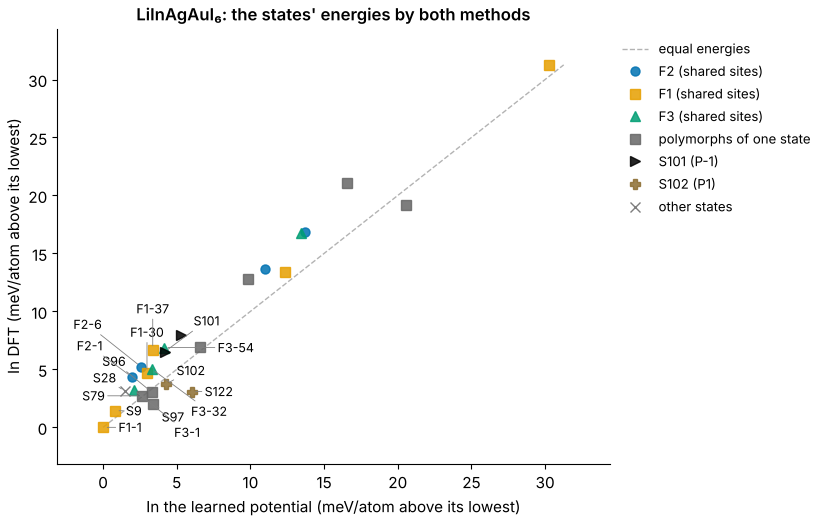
The static energies of the 26 states relaxed in r²SCAN+rVV10 against the learned potential's, by polymorph. Both put F1-1 lowest. After a common shift the two differ by 1.7 meV/atom, as a root mean square.

## Each polymorph's properties

Each polymorph has its own properties, averaged over its own orderings and no others. An ordering's share is the potential's, for all the orderings that it stands for, times the Boltzmann factor of what DFT changes in the energy of its cell. Where one ordering's DFT energy is rough, its polymorph keeps the potential's shares, and DFT moves no weight. An error of 1 meV per atom in a large cell is several kT, so DFT's shares can fall on one ordering by chance, and the average under the potential's own shares follows in brackets. The spread is that over the orderings. The polymorphs' properties are for static structures, with no thermal expansion and no shift of the gap by vibrations.

Polymorph F1 at 100 K: F1-1 99%. That is 1.0 effective orderings, and DFT moved 12% of the weight.
volume: 37.03 Å³/atom, spread 0.04 (37.08)
r²SCAN+rVV10 gap: 2.085 eV, spread 0.001 (2.087)
r²SCAN+rVV10 direct gap: 2.232 eV, spread 0.003 (2.237)
gap in the hybrid: 3.520 eV, spread 0.003 (3.523)
mean inverse hole mass: 0.55 per electron mass, spread 0.01 (0.53)
mean inverse electron mass: 1.70 per electron mass, spread 0.01 (1.71)
framework's ε∞: 4.31, spread 0.01 (4.30)

Polymorph F1 at 200 K: F1-1 88%, S9 12%. That is 1.3 effective orderings, and DFT moved 28% of the weight.
volume: 37.07 Å³/atom, spread 0.14 (37.18)
r²SCAN+rVV10 gap: 2.087 eV, spread 0.006 (2.096)
r²SCAN+rVV10 direct gap: 2.236 eV, spread 0.013 (2.250)
gap in the hybrid: 3.523 eV, spread 0.010 (3.535)
mean inverse hole mass: 0.53 per electron mass, spread 0.06 (0.49)
mean inverse electron mass: 1.71 per electron mass, spread 0.02 (1.73)
framework's ε∞: 4.30, spread 0.02 (4.29)

Polymorph F1 at 300 K: F1-1 69%, S9 29%, F1-30 1.7%. That is 1.8 effective orderings, and DFT moved 29% of the weight.
volume: 37.15 Å³/atom, spread 0.20 (37.23)
r²SCAN+rVV10 gap: 2.092 eV, spread 0.015 (2.108)
r²SCAN+rVV10 direct gap: 2.244 eV, spread 0.021 (2.264)
gap in the hybrid: 3.530 eV, spread 0.019 (3.550)
mean inverse hole mass: 0.50 per electron mass, spread 0.08 (0.47)
mean inverse electron mass: 1.72 per electron mass, spread 0.04 (1.76)
framework's ε∞: 4.29, spread 0.03 (4.28)

Polymorph F1 at 450 K: F1-1 47%, S9 44%, F1-30 7.9%. That is 2.3 effective orderings, and DFT moved 22% of the weight.
volume: 37.22 Å³/atom, spread 0.21 (37.24)
r²SCAN+rVV10 gap: 2.101 eV, spread 0.028 (2.123)
r²SCAN+rVV10 direct gap: 2.257 eV, spread 0.031 (2.276)
gap in the hybrid: 3.542 eV, spread 0.031 (3.567)
mean inverse hole mass: 0.47 per electron mass, spread 0.08 (0.46)
mean inverse electron mass: 1.75 per electron mass, spread 0.06 (1.79)
framework's ε∞: 4.28, spread 0.03 (4.28)

Polymorph F1 at 600 K: S9 49%, F1-1 34%, F1-30 15%. That is 2.6 effective orderings, and DFT moved 21% of the weight.
volume: 37.25 Å³/atom, spread 0.21 (37.25)
r²SCAN+rVV10 gap: 2.110 eV, spread 0.037 (2.132)
r²SCAN+rVV10 direct gap: 2.266 eV, spread 0.038 (2.280)
gap in the hybrid: 3.552 eV, spread 0.039 (3.576)
mean inverse hole mass: 0.46 per electron mass, spread 0.08 (0.46)
mean inverse electron mass: 1.77 per electron mass, spread 0.06 (1.80)
framework's ε∞: 4.28, spread 0.03 (4.28)

Polymorph F1 at 750 K: S9 49%, F1-1 26%, F1-30 20%, F1-237 2.7%, F1-37 1.8%. That is 2.8 effective orderings, and DFT moved 19% of the weight.
volume: 37.25 Å³/atom, spread 0.21 (37.24)
r²SCAN+rVV10 gap: 2.115 eV, spread 0.044 (2.135)
r²SCAN+rVV10 direct gap: 2.269 eV, spread 0.047 (2.279)
gap in the hybrid: 3.558 eV, spread 0.046 (3.579)
mean inverse hole mass: 0.45 per electron mass, spread 0.08 (0.46)
mean inverse electron mass: 1.78 per electron mass, spread 0.07 (1.81)
framework's ε∞: 4.28, spread 0.03 (4.28)

Polymorph F1 at 900 K: S9 46%, F1-30 23%, F1-1 21%, F1-237 8.0%, F1-37 2.8%. That is 3.2 effective orderings, and DFT moved 16% of the weight.
volume: 37.25 Å³/atom, spread 0.20 (37.23)
r²SCAN+rVV10 gap: 2.116 eV, spread 0.051 (2.133)
r²SCAN+rVV10 direct gap: 2.264 eV, spread 0.061 (2.271)
gap in the hybrid: 3.558 eV, spread 0.055 (3.576)
mean inverse hole mass: 0.45 per electron mass, spread 0.08 (0.46)
mean inverse electron mass: 1.80 per electron mass, spread 0.07 (1.82)
framework's ε∞: 4.28, spread 0.03 (4.28), over 92% of the weight

Polymorph F1 at 1050 K: S9 40%, F1-30 23%, F1-237 17%, F1-1 16%, F1-37 3.5%. That is 3.7 effective orderings, and DFT moved 13% of the weight.
volume: 37.23 Å³/atom, spread 0.20 (37.22)
r²SCAN+rVV10 gap: 2.111 eV, spread 0.057 (2.126)
r²SCAN+rVV10 direct gap: 2.252 eV, spread 0.076 (2.257)
gap in the hybrid: 3.551 eV, spread 0.065 (3.567)
mean inverse hole mass: 0.44 per electron mass, spread 0.09 (0.45)
mean inverse electron mass: 1.81 per electron mass, spread 0.07 (1.83)
framework's ε∞: 4.28, spread 0.03 (4.28), over 83% of the weight

Polymorph F1 at 1200 K: S9 34%, F1-237 28%, F1-30 22%, F1-1 12%, F1-37 3.9%. That is 3.9 effective orderings, and DFT moved 11% of the weight.
volume: 37.21 Å³/atom, spread 0.19 (37.21)
r²SCAN+rVV10 gap: 2.103 eV, spread 0.063 (2.115)
r²SCAN+rVV10 direct gap: 2.235 eV, spread 0.087 (2.239)
gap in the hybrid: 3.540 eV, spread 0.072 (3.553)
mean inverse hole mass: 0.42 per electron mass, spread 0.09 (0.43)
mean inverse electron mass: 1.82 per electron mass, spread 0.07 (1.84)
framework's ε∞: 4.28, spread 0.03 (4.28), over 72% of the weight

Polymorph F1 at 1500 K: F1-237 49%, S9 23%, F1-30 17%, F1-1 7.2%, F1-37 3.7%. That is 3.0 effective orderings, and DFT moved 6.8% of the weight.
volume: 37.18 Å³/atom, spread 0.16 (37.18)
r²SCAN+rVV10 gap: 2.083 eV, spread 0.067 (2.091)
r²SCAN+rVV10 direct gap: 2.198 eV, spread 0.095 (2.202)
gap in the hybrid: 3.515 eV, spread 0.078 (3.525)
mean inverse hole mass: 0.40 per electron mass, spread 0.08 (0.40)
mean inverse electron mass: 1.84 per electron mass, spread 0.06 (1.85)
framework's ε∞: 4.28, spread 0.03 (4.28), over 51% of the weight

Polymorph F1 at 1800 K: F1-237 64%, S9 15%, F1-30 13%, F1-1 4.4%, F1-37 3.2%. That is 2.2 effective orderings, and DFT moved 4.4% of the weight.
volume: 37.16 Å³/atom, spread 0.14 (37.15)
r²SCAN+rVV10 gap: 2.067 eV, spread 0.063 (2.072)
r²SCAN+rVV10 direct gap: 2.171 eV, spread 0.090 (2.174)
gap in the hybrid: 3.495 eV, spread 0.074 (3.502)
mean inverse hole mass: 0.38 per electron mass, spread 0.08 (0.38)
mean inverse electron mass: 1.85 per electron mass, spread 0.05 (1.85)
framework's ε∞: 4.28, spread 0.03 (4.28), over 36% of the weight

Polymorph S97, which is taken as one ordered structure:
volume: 37.22 Å³/atom
r²SCAN+rVV10 gap: 2.071 eV
r²SCAN+rVV10 direct gap: 2.231 eV
gap in the hybrid: 3.505 eV
mean inverse hole mass: 0.45 per electron mass
mean inverse electron mass: 1.68 per electron mass

Polymorph S79, which is taken as one ordered structure:
volume: 37.31 Å³/atom
r²SCAN+rVV10 gap: 2.095 eV
r²SCAN+rVV10 direct gap: 2.212 eV
gap in the hybrid: 3.528 eV
mean inverse hole mass: 0.57 per electron mass
mean inverse electron mass: 1.21 per electron mass

Polymorph S96, which is taken as one ordered structure:
volume: 37.37 Å³/atom
r²SCAN+rVV10 gap: 2.110 eV
r²SCAN+rVV10 direct gap: 2.234 eV
gap in the hybrid: 3.541 eV
mean inverse hole mass: 0.48 per electron mass
mean inverse electron mass: 1.19 per electron mass

Polymorph S102, which is taken as one ordered structure, from its state S122:
volume: 37.23 Å³/atom
r²SCAN+rVV10 gap: 2.199 eV
r²SCAN+rVV10 direct gap: 2.272 eV
gap in the hybrid: 3.620 eV
mean inverse hole mass: 0.41 per electron mass
mean inverse electron mass: 1.72 per electron mass

Polymorph F3 at 100 K: F3-1 99%. That is 1.0 effective orderings, and DFT moved 8.5% of the weight.
volume: 37.16 Å³/atom, spread 0.01 (37.15)
r²SCAN+rVV10 gap: 2.103 eV, spread 0.001 (2.103)
r²SCAN+rVV10 direct gap: 2.249 eV, spread 0.001 (2.251)
gap in the hybrid: 3.538 eV, spread 0.001 (3.539)
mean inverse hole mass: 0.45 per electron mass, spread 0.01 (0.46)
mean inverse electron mass: 1.57 per electron mass, spread 0.00 (1.56)

Polymorph F3 at 200 K: F3-1 89%, F3-32 11%. That is 1.2 effective orderings, and DFT moved 25% of the weight.
volume: 37.15 Å³/atom, spread 0.06 (37.12)
r²SCAN+rVV10 gap: 2.103 eV, spread 0.003 (2.107)
r²SCAN+rVV10 direct gap: 2.251 eV, spread 0.005 (2.257)
gap in the hybrid: 3.539 eV, spread 0.006 (3.546)
mean inverse hole mass: 0.46 per electron mass, spread 0.04 (0.49)
mean inverse electron mass: 1.56 per electron mass, spread 0.02 (1.55)

Polymorph F3 at 300 K: F3-1 73%, F3-32 25%, F3-54 1.4%. That is 1.7 effective orderings, and DFT moved 26% of the weight.
volume: 37.13 Å³/atom, spread 0.09 (37.13)
r²SCAN+rVV10 gap: 2.105 eV, spread 0.008 (2.112)
r²SCAN+rVV10 direct gap: 2.254 eV, spread 0.011 (2.264)
gap in the hybrid: 3.543 eV, spread 0.012 (3.554)
mean inverse hole mass: 0.48 per electron mass, spread 0.05 (0.51)
mean inverse electron mass: 1.55 per electron mass, spread 0.03 (1.56)

Polymorph F3 at 450 K: F3-1 56%, F3-32 38%, F3-54 6.4%. That is 2.2 effective orderings, and DFT moved 21% of the weight.
volume: 37.12 Å³/atom, spread 0.13 (37.16)
r²SCAN+rVV10 gap: 2.109 eV, spread 0.015 (2.118)
r²SCAN+rVV10 direct gap: 2.260 eV, spread 0.019 (2.272)
gap in the hybrid: 3.549 eV, spread 0.020 (3.562)
mean inverse hole mass: 0.50 per electron mass, spread 0.06 (0.53)
mean inverse electron mass: 1.56 per electron mass, spread 0.05 (1.58)

Polymorph F3 at 600 K: F3-1 45%, F3-32 42%, F3-54 13%. That is 2.5 effective orderings, and DFT moved 16% of the weight.
volume: 37.13 Å³/atom, spread 0.16 (37.18)
r²SCAN+rVV10 gap: 2.112 eV, spread 0.023 (2.121)
r²SCAN+rVV10 direct gap: 2.265 eV, spread 0.026 (2.276)
gap in the hybrid: 3.554 eV, spread 0.029 (3.566)
mean inverse hole mass: 0.51 per electron mass, spread 0.06 (0.54)
mean inverse electron mass: 1.56 per electron mass, spread 0.07 (1.59)

Polymorph F3 at 750 K: F3-32 43%, F3-1 38%, F3-54 18%, F3-196 1.1%. That is 2.8 effective orderings, and DFT moved 16% of the weight.
volume: 37.15 Å³/atom, spread 0.18 (37.20)
r²SCAN+rVV10 gap: 2.114 eV, spread 0.036 (2.118)
r²SCAN+rVV10 direct gap: 2.267 eV, spread 0.038 (2.273)
gap in the hybrid: 3.556 eV, spread 0.043 (3.563)
mean inverse hole mass: 0.52 per electron mass, spread 0.06 (0.54)
mean inverse electron mass: 1.57 per electron mass, spread 0.08 (1.60)

Polymorph F3 at 900 K: F3-32 42%, F3-1 32%, F3-54 22%, F3-196 3.7%. That is 3.0 effective orderings, and DFT moved 15% of the weight.
volume: 37.17 Å³/atom, spread 0.19 (37.22)
r²SCAN+rVV10 gap: 2.109 eV, spread 0.058 (2.106)
r²SCAN+rVV10 direct gap: 2.264 eV, spread 0.057 (2.263)
gap in the hybrid: 3.552 eV, spread 0.067 (3.549)
mean inverse hole mass: 0.53 per electron mass, spread 0.06 (0.55)
mean inverse electron mass: 1.58 per electron mass, spread 0.08 (1.60)

Polymorph F3 at 1050 K: F3-32 40%, F3-1 27%, F3-54 24%, F3-196 8.8%. That is 3.4 effective orderings, and DFT moved 15% of the weight.
volume: 37.19 Å³/atom, spread 0.20 (37.24)
r²SCAN+rVV10 gap: 2.097 eV, spread 0.083 (2.085)
r²SCAN+rVV10 direct gap: 2.253 eV, spread 0.081 (2.243)
gap in the hybrid: 3.538 eV, spread 0.097 (3.525)
mean inverse hole mass: 0.54 per electron mass, spread 0.06 (0.55)
mean inverse electron mass: 1.59 per electron mass, spread 0.09 (1.61)

Polymorph F3 at 1200 K: F3-32 36%, F3-54 25%, F3-1 23%, F3-196 17%. That is 3.7 effective orderings, and DFT moved 14% of the weight.
volume: 37.21 Å³/atom, spread 0.20 (37.26)
r²SCAN+rVV10 gap: 2.077 eV, spread 0.107 (2.058)
r²SCAN+rVV10 direct gap: 2.234 eV, spread 0.103 (2.217)
gap in the hybrid: 3.515 eV, spread 0.124 (3.493)
mean inverse hole mass: 0.54 per electron mass, spread 0.05 (0.55)
mean inverse electron mass: 1.60 per electron mass, spread 0.09 (1.62)

Polymorph F3 at 1500 K: F3-196 36%, F3-32 26%, F3-54 22%, F3-1 15%. That is 3.7 effective orderings, and DFT moved 11% of the weight.
volume: 37.25 Å³/atom, spread 0.18 (37.28)
r²SCAN+rVV10 gap: 2.023 eV, spread 0.138 (1.998)
r²SCAN+rVV10 direct gap: 2.184 eV, spread 0.132 (2.160)
gap in the hybrid: 3.453 eV, spread 0.160 (3.425)
mean inverse hole mass: 0.55 per electron mass, spread 0.05 (0.55)
mean inverse electron mass: 1.62 per electron mass, spread 0.08 (1.63)

Polymorph F3 at 1800 K: F3-196 55%, F3-32 18%, F3-54 17%, F3-1 10%. That is 2.7 effective orderings, and DFT moved 8.0% of the weight.
volume: 37.28 Å³/atom, spread 0.16 (37.30)
r²SCAN+rVV10 gap: 1.972 eV, spread 0.143 (1.951)
r²SCAN+rVV10 direct gap: 2.135 eV, spread 0.137 (2.116)
gap in the hybrid: 3.395 eV, spread 0.166 (3.370)
mean inverse hole mass: 0.55 per electron mass, spread 0.04 (0.55)
mean inverse electron mass: 1.63 per electron mass, spread 0.07 (1.64)

Polymorph F2 at 100 K: F2-1 74%, F2-6 26%. That is 1.6 effective orderings, and DFT moved 26% of the weight.
volume: 37.20 Å³/atom, spread 0.03 (37.22)
r²SCAN+rVV10 gap: 2.345 eV, spread 0.010 (2.350)
r²SCAN+rVV10 direct gap: 2.483 eV, spread 0.059 (2.449)
gap in the hybrid: 3.788 eV, spread 0.012 (3.795)
mean inverse hole mass: 0.28 per electron mass, spread 0.14 (0.19)
mean inverse electron mass: 1.98 per electron mass, spread 0.03 (1.97)

Polymorph F2 at 200 K: F2-6 75%, F2-1 25%. That is 1.6 effective orderings, and DFT moved 8.9% of the weight.
volume: 37.23 Å³/atom, spread 0.03 (37.24)
r²SCAN+rVV10 gap: 2.355 eV, spread 0.009 (2.357)
r²SCAN+rVV10 direct gap: 2.417 eV, spread 0.058 (2.405)
gap in the hybrid: 3.801 eV, spread 0.012 (3.804)
mean inverse hole mass: 0.12 per electron mass, spread 0.14 (0.09)
mean inverse electron mass: 1.95 per electron mass, spread 0.03 (1.95)

Polymorph F2 at 300 K: F2-6 87%, F2-1 13%. That is 1.3 effective orderings, and DFT moved 3.7% of the weight.
volume: 37.24 Å³/atom, spread 0.02 (37.24)
r²SCAN+rVV10 gap: 2.358 eV, spread 0.007 (2.359)
r²SCAN+rVV10 direct gap: 2.401 eV, spread 0.046 (2.396)
gap in the hybrid: 3.805 eV, spread 0.010 (3.806)
mean inverse hole mass: 0.08 per electron mass, spread 0.11 (0.07)
mean inverse electron mass: 1.94 per electron mass, spread 0.02 (1.94)

Polymorph F2 at 450 K: F2-6 92%, F2-1 8.2%. That is 1.2 effective orderings, and DFT moved 1.7% of the weight.
volume: 37.24 Å³/atom, spread 0.02 (37.25)
r²SCAN+rVV10 gap: 2.358 eV, spread 0.013 (2.359)
r²SCAN+rVV10 direct gap: 2.394 eV, spread 0.039 (2.392)
gap in the hybrid: 3.805 eV, spread 0.014 (3.806)
mean inverse hole mass: 0.06 per electron mass, spread 0.09 (0.06)
mean inverse electron mass: 1.94 per electron mass, spread 0.02 (1.94)

Polymorph F2 at 600 K: F2-6 92%, F2-1 6.3%, F2-91 1.8%. That is 1.2 effective orderings, and DFT moved 1.0% of the weight.
volume: 37.25 Å³/atom, spread 0.02 (37.25)
r²SCAN+rVV10 gap: 2.354 eV, spread 0.034 (2.354)
r²SCAN+rVV10 direct gap: 2.388 eV, spread 0.045 (2.386)
gap in the hybrid: 3.801 eV, spread 0.037 (3.801)
mean inverse hole mass: 0.06 per electron mass, spread 0.09 (0.06)
mean inverse electron mass: 1.94 per electron mass, spread 0.02 (1.94)

Polymorph F2 at 750 K: F2-6 87%, F2-91 6.0%, F2-1 5.0%, F2-278 1.8%. That is 1.3 effective orderings, and DFT moved 0.8% of the weight.
volume: 37.24 Å³/atom, spread 0.02 (37.24)
r²SCAN+rVV10 gap: 2.341 eV, spread 0.062 (2.340)
r²SCAN+rVV10 direct gap: 2.374 eV, spread 0.065 (2.371)
gap in the hybrid: 3.787 eV, spread 0.068 (3.785)
mean inverse hole mass: 0.07 per electron mass, spread 0.10 (0.07)
mean inverse electron mass: 1.94 per electron mass, spread 0.02 (1.94)

Polymorph F2 at 900 K: F2-6 78%, F2-91 13%, F2-278 5.4%, F2-1 4.0%. That is 1.6 effective orderings, and DFT moved 1.5% of the weight.
volume: 37.24 Å³/atom, spread 0.02 (37.24)
r²SCAN+rVV10 gap: 2.318 eV, spread 0.090 (2.314)
r²SCAN+rVV10 direct gap: 2.351 eV, spread 0.086 (2.347)
gap in the hybrid: 3.761 eV, spread 0.097 (3.757)
mean inverse hole mass: 0.09 per electron mass, spread 0.12 (0.09)
mean inverse electron mass: 1.94 per electron mass, spread 0.02 (1.94)

Polymorph F2 at 1050 K: F2-6 66%, F2-91 20%, F2-278 11%, F2-1 3.2%. That is 2.0 effective orderings, and DFT moved 2.4% of the weight.
volume: 37.24 Å³/atom, spread 0.02 (37.24)
r²SCAN+rVV10 gap: 2.288 eV, spread 0.108 (2.282)
r²SCAN+rVV10 direct gap: 2.323 eV, spread 0.102 (2.318)
gap in the hybrid: 3.729 eV, spread 0.117 (3.723)
mean inverse hole mass: 0.12 per electron mass, spread 0.14 (0.12)
mean inverse electron mass: 1.95 per electron mass, spread 0.02 (1.95)

Polymorph F2 at 1200 K: F2-6 54%, F2-91 25%, F2-278 19%, F2-1 2.4%. That is 2.6 effective orderings, and DFT moved 3.1% of the weight.
volume: 37.23 Å³/atom, spread 0.02 (37.23)
r²SCAN+rVV10 gap: 2.257 eV, spread 0.117 (2.251)
r²SCAN+rVV10 direct gap: 2.295 eV, spread 0.109 (2.289)
gap in the hybrid: 3.696 eV, spread 0.126 (3.689)
mean inverse hole mass: 0.14 per electron mass, spread 0.14 (0.14)
mean inverse electron mass: 1.95 per electron mass, spread 0.02 (1.95)

Polymorph F2 at 1500 K: F2-6 34%, F2-278 34%, F2-91 30%, F2-1 1.4%. That is 3.1 effective orderings, and DFT moved 3.5% of the weight.
volume: 37.23 Å³/atom, spread 0.02 (37.23)
r²SCAN+rVV10 gap: 2.207 eV, spread 0.114 (2.202)
r²SCAN+rVV10 direct gap: 2.250 eV, spread 0.104 (2.245)
gap in the hybrid: 3.643 eV, spread 0.122 (3.637)
mean inverse hole mass: 0.17 per electron mass, spread 0.14 (0.17)
mean inverse electron mass: 1.96 per electron mass, spread 0.03 (1.96)

Polymorph F2 at 1800 K: F2-278 47%, F2-91 30%, F2-6 22%. That is 2.8 effective orderings, and DFT moved 3.1% of the weight.
volume: 37.22 Å³/atom, spread 0.01 (37.22)
r²SCAN+rVV10 gap: 2.176 eV, spread 0.101 (2.172)
r²SCAN+rVV10 direct gap: 2.222 eV, spread 0.092 (2.218)
gap in the hybrid: 3.610 eV, spread 0.108 (3.606)
mean inverse hole mass: 0.18 per electron mass, spread 0.13 (0.17)
mean inverse electron mass: 1.97 per electron mass, spread 0.03 (1.97)

Polymorph S101 at 100 K, from its state S101 alone, its lowest in free energy:
volume: 37.30 Å³/atom
r²SCAN+rVV10 gap: 2.197 eV
r²SCAN+rVV10 direct gap: 2.394 eV
gap in the hybrid: 3.657 eV
mean inverse hole mass: 0.72 per electron mass
mean inverse electron mass: 1.65 per electron mass

Polymorph S101 at 200 K, from its state S101 alone, its lowest in free energy:
volume: 37.30 Å³/atom
r²SCAN+rVV10 gap: 2.197 eV
r²SCAN+rVV10 direct gap: 2.394 eV
gap in the hybrid: 3.657 eV
mean inverse hole mass: 0.72 per electron mass
mean inverse electron mass: 1.65 per electron mass

Polymorph S101 at 300 K, from its state S101 alone, its lowest in free energy:
volume: 37.30 Å³/atom
r²SCAN+rVV10 gap: 2.197 eV
r²SCAN+rVV10 direct gap: 2.394 eV
gap in the hybrid: 3.657 eV
mean inverse hole mass: 0.72 per electron mass
mean inverse electron mass: 1.65 per electron mass

Polymorph S101 at 450 K, from its state S101 alone, its lowest in free energy:
volume: 37.30 Å³/atom
r²SCAN+rVV10 gap: 2.197 eV
r²SCAN+rVV10 direct gap: 2.394 eV
gap in the hybrid: 3.657 eV
mean inverse hole mass: 0.72 per electron mass
mean inverse electron mass: 1.65 per electron mass

Polymorph S101 at 600 K, from its state S101 alone, its lowest in free energy:
volume: 37.30 Å³/atom
r²SCAN+rVV10 gap: 2.197 eV
r²SCAN+rVV10 direct gap: 2.394 eV
gap in the hybrid: 3.657 eV
mean inverse hole mass: 0.72 per electron mass
mean inverse electron mass: 1.65 per electron mass

Polymorph S101 at 750 K, from its state S101 alone, its lowest in free energy:
volume: 37.30 Å³/atom
r²SCAN+rVV10 gap: 2.197 eV
r²SCAN+rVV10 direct gap: 2.394 eV
gap in the hybrid: 3.657 eV
mean inverse hole mass: 0.72 per electron mass
mean inverse electron mass: 1.65 per electron mass

Polymorph S101 at 900 K, from its state S101 alone, its lowest in free energy:
volume: 37.30 Å³/atom
r²SCAN+rVV10 gap: 2.197 eV
r²SCAN+rVV10 direct gap: 2.394 eV
gap in the hybrid: 3.657 eV
mean inverse hole mass: 0.72 per electron mass
mean inverse electron mass: 1.65 per electron mass

Polymorph S101 at 1050 K, from its state S111 alone, its lowest in free energy:
volume: 37.17 Å³/atom
r²SCAN+rVV10 gap: 2.236 eV
r²SCAN+rVV10 direct gap: 2.382 eV
gap in the hybrid: 3.691 eV
mean inverse hole mass: 0.52 per electron mass
mean inverse electron mass: 1.69 per electron mass

Polymorph S101 at 1200 K, from its state S111 alone, its lowest in free energy:
volume: 37.17 Å³/atom
r²SCAN+rVV10 gap: 2.236 eV
r²SCAN+rVV10 direct gap: 2.382 eV
gap in the hybrid: 3.691 eV
mean inverse hole mass: 0.52 per electron mass
mean inverse electron mass: 1.69 per electron mass

Polymorph S101 at 1500 K, from its state S111 alone, its lowest in free energy:
volume: 37.17 Å³/atom
r²SCAN+rVV10 gap: 2.236 eV
r²SCAN+rVV10 direct gap: 2.382 eV
gap in the hybrid: 3.691 eV
mean inverse hole mass: 0.52 per electron mass
mean inverse electron mass: 1.69 per electron mass

Polymorph S101 at 1800 K, from its state S111 alone, its lowest in free energy:
volume: 37.17 Å³/atom
r²SCAN+rVV10 gap: 2.236 eV
r²SCAN+rVV10 direct gap: 2.382 eV
gap in the hybrid: 3.691 eV
mean inverse hole mass: 0.52 per electron mass
mean inverse electron mass: 1.69 per electron mass

Polymorph S134, which is taken as one ordered structure:
volume: 37.27 Å³/atom
r²SCAN+rVV10 gap: 2.182 eV
r²SCAN+rVV10 direct gap: 2.217 eV
gap in the hybrid: 3.638 eV
mean inverse hole mass: 0.30 per electron mass
mean inverse electron mass: 1.59 per electron mass

Polymorph S109, which is taken as one ordered structure, from its state S358:
volume: 37.78 Å³/atom
r²SCAN+rVV10 gap: 2.342 eV
r²SCAN+rVV10 direct gap: 2.503 eV
gap in the hybrid: 3.829 eV
mean inverse hole mass: 0.45 per electron mass
mean inverse electron mass: 1.51 per electron mass
framework's ε∞: 4.20

Polymorph S1541, which is taken as one ordered structure:
volume: 37.45 Å³/atom
r²SCAN+rVV10 gap: 2.289 eV
r²SCAN+rVV10 direct gap: 2.396 eV
gap in the hybrid: 3.752 eV
mean inverse hole mass: 0.36 per electron mass
mean inverse electron mass: 1.36 per electron mass

Polymorph S1174, which is taken as one ordered structure:
volume: 37.60 Å³/atom
r²SCAN+rVV10 gap: 2.162 eV
r²SCAN+rVV10 direct gap: 2.213 eV
gap in the hybrid: 3.590 eV
mean inverse hole mass: 0.38 per electron mass
mean inverse electron mass: 1.53 per electron mass

The average r²SCAN+rVV10 gap of polymorph F2 at 300 K, as each ordering's share times its value:
F2-6: 0.8676 × 2.361 = 2.0482
F2-1: 0.1323 × 2.339 = 0.3094
The sum is 2.3577 over shares of 0.9999, which gives 2.358 eV.

The average r²SCAN+rVV10 gap of polymorph F2 at 900 K, as each ordering's share times its value:
F2-6: 0.7791 × 2.361 = 1.8393
F2-91: 0.1261 × 2.133 = 0.2690
F2-278: 0.0545 × 2.113 = 0.1151
F2-1: 0.0403 × 2.339 = 0.0944
The sum is 2.3178 over shares of 1.0000, which gives 2.318 eV.

The average r²SCAN+rVV10 gap of polymorph F1 at 300 K, as each ordering's share times its value:
F1-1: 0.6948 × 2.085 = 1.4489
S9: 0.2876 × 2.101 = 0.6042
F1-30: 0.0175 × 2.191 = 0.0383
The sum is 2.0914 over shares of 0.9999, which gives 2.092 eV.

The average r²SCAN+rVV10 gap of polymorph F1 at 900 K, as each ordering's share times its value:
S9: 0.4577 × 2.101 = 0.9616
F1-30: 0.2287 × 2.191 = 0.5011
F1-1: 0.2055 × 2.085 = 0.4285
F1-237: 0.0802 × 2.025 = 0.1623
F1-37: 0.0280 × 2.220 = 0.0622
The sum is 2.1157 over shares of 1.0001, which gives 2.116 eV.

The average r²SCAN+rVV10 gap of polymorph F3 at 300 K, as each ordering's share times its value:
F3-1: 0.7338 × 2.103 = 1.5430
F3-32: 0.2518 × 2.108 = 0.5309
F3-54: 0.0144 × 2.165 = 0.0312
The sum is 2.1050 over shares of 1.0000, which gives 2.105 eV.

The average r²SCAN+rVV10 gap of polymorph F3 at 900 K, as each ordering's share times its value:
F3-32: 0.4214 × 2.108 = 0.8885
F3-1: 0.3223 × 2.103 = 0.6777
F3-54: 0.2196 × 2.165 = 0.4755
F3-196: 0.0367 × 1.843 = 0.0677
The sum is 2.1093 over shares of 1.0000, which gives 2.109 eV.

The mean density of states of polymorph F2 at 300 K, per eV and atom, every 0.2 eV from -8 eV, with each ordering's valence top or Fermi level at 0:
0.00 0.00 0.00 0.00 0.00 0.00 0.00 0.00 0.00 0.00 0.00 0.00 0.00 0.08 0.76 0.27 0.48 0.39 0.03 0.06 0.36 0.50 1.02 1.35 1.55 1.44 1.31 1.28 1.50 1.73 1.99 1.51 1.18 1.26 1.36 1.26 1.38 1.41 1.36 0.81 0.37 0.02 0.00 0.00 0.00 0.00 0.00 0.00 0.00 0.00 0.00 0.01 0.05 0.54 0.39 0.01 0.05 0.19 0.21 0.40 0.22 0.35 0.46 0.49 0.62 0.78 0.76 0.80 0.72 0.55 0.40

The mean density of states of polymorph F2 at 900 K, per eV and atom, every 0.2 eV from -8 eV, with each ordering's valence top or Fermi level at 0:
0.00 0.00 0.00 0.00 0.00 0.00 0.00 0.00 0.00 0.00 0.00 0.00 0.03 0.17 0.68 0.26 0.46 0.34 0.06 0.09 0.40 0.60 1.07 1.36 1.51 1.45 1.35 1.34 1.50 1.72 1.90 1.46 1.19 1.28 1.35 1.27 1.39 1.37 1.28 0.76 0.35 0.02 0.00 0.00 0.00 0.00 0.00 0.00 0.00 0.00 0.00 0.02 0.14 0.50 0.33 0.04 0.07 0.18 0.23 0.38 0.24 0.36 0.47 0.51 0.65 0.77 0.76 0.77 0.69 0.53 0.38

The mean density of states of polymorph F1 at 300 K, per eV and atom, every 0.2 eV from -8 eV, with each ordering's valence top or Fermi level at 0:
0.00 0.00 0.00 0.00 0.00 0.00 0.00 0.00 0.00 0.00 0.00 0.00 0.09 0.68 0.48 0.48 0.25 0.04 0.34 0.46 0.85 1.02 0.98 1.24 1.62 1.45 1.42 1.56 1.57 1.43 1.51 1.54 1.41 1.29 1.30 1.41 1.27 0.90 0.67 0.57 0.16 0.01 0.00 0.00 0.00 0.00 0.00 0.00 0.00 0.00 0.02 0.20 0.52 0.25 0.05 0.27 0.22 0.31 0.21 0.31 0.25 0.34 0.50 0.62 0.87 0.85 0.73 0.57 0.30 0.28 0.27

The mean density of states of polymorph F1 at 900 K, per eV and atom, every 0.2 eV from -8 eV, with each ordering's valence top or Fermi level at 0:
0.00 0.00 0.00 0.00 0.00 0.00 0.00 0.00 0.00 0.00 0.00 0.00 0.07 0.60 0.51 0.39 0.37 0.07 0.23 0.33 0.73 0.98 1.14 1.22 1.51 1.59 1.47 1.48 1.49 1.47 1.50 1.56 1.41 1.31 1.25 1.39 1.31 1.04 0.76 0.61 0.20 0.01 0.00 0.00 0.00 0.00 0.00 0.00 0.00 0.00 0.01 0.16 0.47 0.32 0.08 0.19 0.18 0.25 0.27 0.34 0.27 0.34 0.49 0.57 0.82 0.87 0.76 0.63 0.36 0.27 0.27

The mean density of states of polymorph F3 at 300 K, per eV and atom, every 0.2 eV from -8 eV, with each ordering's valence top or Fermi level at 0:
0.00 0.00 0.00 0.00 0.00 0.00 0.00 0.00 0.00 0.00 0.00 0.00 0.11 0.73 0.36 0.43 0.30 0.09 0.32 0.40 0.74 0.96 1.22 1.31 1.56 1.39 1.24 1.59 1.77 1.74 1.41 1.37 1.32 1.16 1.32 1.41 1.37 1.15 0.64 0.47 0.11 0.00 0.00 0.00 0.00 0.00 0.00 0.00 0.00 0.00 0.01 0.18 0.57 0.23 0.04 0.12 0.15 0.44 0.38 0.30 0.20 0.31 0.50 0.66 0.85 0.82 0.73 0.59 0.43 0.29 0.34 0.45 0.63 0.79

The mean density of states of polymorph F3 at 900 K, per eV and atom, every 0.2 eV from -8 eV, with each ordering's valence top or Fermi level at 0:
0.00 0.00 0.00 0.00 0.00 0.00 0.00 0.00 0.00 0.00 0.00 0.01 0.12 0.70 0.31 0.41 0.35 0.11 0.26 0.35 0.65 0.95 1.34 1.35 1.54 1.46 1.24 1.52 1.74 1.78 1.45 1.34 1.30 1.14 1.31 1.42 1.36 1.22 0.70 0.45 0.11 0.00 0.00 0.00 0.00 0.00 0.00 0.00 0.00 0.00 0.02 0.16 0.55 0.27 0.03 0.06 0.16 0.44 0.39 0.29 0.22 0.33 0.52 0.64 0.84 0.85 0.72 0.58 0.45 0.31 0.35 0.43

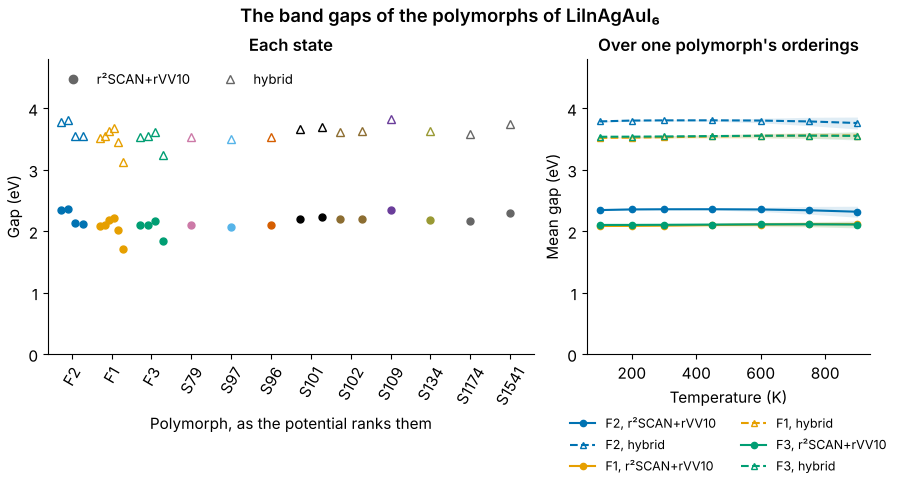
Left, the gaps of each polymorph's states that have DFT, with the hybrid's as triangles; in r²SCAN+rVV10 F2 has 2.11 to 2.36 eV. Right, each polymorph with shared sites averaged over its own static orderings alone, with their spread shaded. In r²SCAN+rVV10 F2 has 2.36 eV at 300 K and 2.32 at 900 K; F1 has 2.09 eV at 300 K and 2.12 at 900 K; F3 has 2.11 eV at 300 K and 2.11 at 900 K.

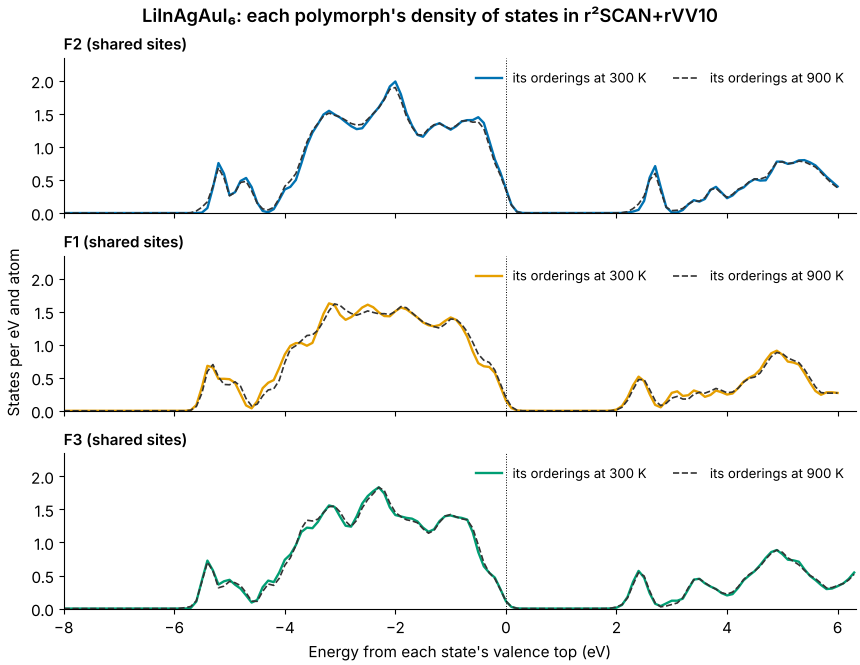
The density of states of F2, F1 and F3, the lowest 3 polymorphs in the potential at 300 K that have DFT. F2, F1 and F3 are each averaged over its own static orderings, as weighted at 300 and 900 K. Each state's valence top is put at 0, and each is smeared by 0.1 eV.
